# Ideal strength: Hf8GaMo4, polymorph F3

Hf8GaMo4 is treated as an alloy, with no charges.

## Ideal strength of Hf8GaMo4, polymorph F3

The ideal strength is the highest stress that a perfect crystal bears before it gives way. A real one fails at its flaws far sooner, but the ideal strength sets the limit, and shows which bonds go first and whether shear or tension is the easier way to fail.

The values are for this polymorph's structure F3-1.

The settings and the unstrained structure are those of the elastic constants: VASP with plane waves up to 600 eV and r²SCAN+rVV10, in a cell of 52 atoms with a 5×4×4 k-mesh. In this calculation the cell at rest has no gap, so every cell's levels are filled by linear tetrahedra, whether or not its distortion opens one. There is no spin polarisation or spin–orbit coupling. A load is applied in steps, each to the last one's relaxed cell. One strain is imposed, and the other five and the atoms relax until those stresses match the unstrained cell's, to forces under 10 meV/Å, or 20 after eight points. A relaxation starts from a guess in the open learned potential PET-OMat, where that stays near the start. That guess could break a bond too soon, so where the stress falls by over 3% straight after its highest, the step is done again without it. A load ends once its stress has fallen by about 2% from its highest, or after twelve steps or 1,200 core-hours, or at a step that doesn't settle. So only the first peak is found, which may be a slip or a change of structure rather than a fracture. The first pull is across the most widely spaced planes. The shear slides the most widely spaced planes along their shortest repeat, in one sense only. Spacings and repeats are those of the calculated supercell, and the crystal's own may differ. The cell keeps whatever symmetry the load leaves it, so a weaker way of failing that breaks that symmetry, or needs a larger cell, would be missed. The numbers of k-points and of points in the Fourier grids stay as they were, so along a stretch the k-mesh gets finer and the grids coarser.

For each point the listings have VASP's last cycle, its energy in eV and its stress, and then the largest force. The stress is in kbar, in the order xx, yy, zz, xy, yz, zx, and is positive in compression. In the tables it is multiplied by −0.1 and resolved on the load. It is the true stress, and the strain is the engineering one. Normal stresses first have the finite basis's offset taken off, which is 0.331 GPa, with tension positive, times the unstrained volume over the cell's own. The unstrained cell keeps a stress of -0.042 -0.032 -0.001 0.020 -0.007 0.001 GPa, with tension positive and in the order xx, yy, zz, yz, xz, xy. Indices are the conventional cell's, and Cartesian directions refer to the Cartesian frame of the conventional cell's vectors. The unstrained cell's last point was:

```
DAV:  14    -0.199735668441E+04   -0.42201E-07   -0.97989E-08 18270   0.766E-04
   1 F= -.19973567E+04 E0= -.19973567E+04  d E =0.000000E+00
  in kB      -2.88969    -2.98595    -3.30054    -0.01035    -0.19587     0.06691
```

### The pull across (1 1 0)

In Cartesian axes the pull is along (0.97, 0.00, 0.23). Each step adds a strain of 4% to the last cell.

Step 1:

```
point 1
DAV:  27    -0.199658427740E+04   -0.94771E-06   -0.85948E-06 22335   0.699E-03
   1 F= -.19965843E+04 E0= -.19965843E+04  d E =0.000000E+00
  in kB     -52.80120    -5.54062    -0.42523    -0.54840    -0.21230   -15.03459
  largest force 135.1 meV/Å
point 2
DAV:  14    -0.199662610768E+04    0.19515E-05   -0.22729E-05 35175   0.151E-02
   1 F= -.19966261E+04 E0= -.19966261E+04  d E =0.000000E+00
  in kB     -58.35082    -2.67772    -7.64335     0.07780    -0.27051   -12.25384
  largest force 66.0 meV/Å
point 3
DAV:  12    -0.199663381565E+04    0.73410E-06   -0.16278E-05 36090   0.116E-02
   1 F= -.19966338E+04 E0= -.19966338E+04  d E =0.000000E+00
  in kB     -57.04502    -2.79442    -6.62900    -0.00156    -0.19301   -12.36954
  largest force 13.8 meV/Å
point 4
DAV:   8    -0.199663407543E+04   -0.59443E-06   -0.21522E-05 34335   0.140E-02
   1 F= -.19966341E+04 E0= -.19966341E+04  d E =0.000000E+00
  in kB     -56.67520    -2.96513    -6.11145    -0.07163    -0.23502   -12.72095
  largest force 7.6 meV/Å
```

The last point's cell, positions and forces are:

```
  volume of cell :     1014.06
      direct lattice vectors                 reciprocal lattice vectors
    -0.005179651  9.073613128  0.009291495    -0.000017839  0.110209576  0.000091336
    -2.333271663 -0.008779688 10.138170138    -0.001449598 -0.000101491  0.098303421
    10.986337168  0.001644069  0.162007965     0.090714274  0.000030405  0.020877664

 POSITION                                       TOTAL-FORCE (eV/Angst)
 -----------------------------------------------------------------------------------
      4.32045      1.01849      5.14280        -0.000155      0.002026      0.000137
      7.06386      5.55569      5.18824         0.000214      0.002158      0.000067
      9.81361      1.01931      5.22380        -0.000155      0.002026      0.000137
      1.57069      5.55487      5.10724         0.000214      0.002158      0.000067
     -0.97142      0.76908     10.14981         0.000945     -0.003676      0.001046
      3.15455      3.06180     10.21703         0.000298     -0.001831      0.000758
      1.78991      0.76933     10.19869         0.001635     -0.002660      0.001195
      1.57613      1.15143      5.11042        -0.004281      0.001421     -0.000014
      1.77234      5.30636     10.19492         0.001376     -0.003164      0.000593
      5.89857      7.59909     10.26204         0.000437     -0.002812      0.000753
      4.53365      5.30649     10.24379         0.001887     -0.002999      0.001741
      4.31934      5.68869      5.15298        -0.007187      0.000918     -0.002233
      4.52175      0.76990     10.23081         0.000945     -0.003676      0.001046
      8.64772      3.06262     10.29803         0.000298     -0.001831      0.000758
      7.28308      0.77016     10.27969         0.001635     -0.002660      0.001195
      7.06930      1.15225      5.19143        -0.004281      0.001421     -0.000014
      7.26550      5.30719     10.27592         0.001376     -0.003164      0.000593
      0.40540      7.59827     10.18104         0.000437     -0.002812      0.000753
     -0.95951      5.30567     10.16279         0.001887     -0.002999      0.001741
      9.81251      5.68952      5.23398        -0.007187      0.000918     -0.002233
      2.83487      0.05179      2.70240        -0.001427     -0.003403      0.001918
      5.56787      1.55487      2.68823         0.001381      0.004310     -0.002550
      0.31620      0.04186      7.50478         0.001070     -0.001266     -0.001379
      0.36415      3.01429      8.70135        -0.003714      0.000085     -0.001975
      3.01145      3.35500      4.35850         0.001808      0.001810      0.003431
      2.78601      3.02591      1.51157         0.002606      0.002123     -0.000065
      3.07895      1.54537      7.60627        -0.000426      0.003783      0.000521
      5.62326      3.35610      5.93657         0.000701     -0.002497     -0.001830
      5.57815      4.58906      2.74777        -0.001302     -0.003617      0.002185
      8.31117      6.09187      2.73327         0.000874      0.004194     -0.001949
      3.05967      4.57911      7.55014         0.001216     -0.001297     -0.001030
      3.10808      7.55194      8.74663        -0.003282      0.000624     -0.002083
      5.75620      7.89263      4.40336         0.001759      0.001462      0.001728
      5.52993      7.56271      1.55684         0.002646      0.001460      0.000659
      5.82235      6.08276      7.65136        -0.000203      0.004745      0.000822
      8.36798      7.89297      5.98136         0.001121     -0.001894     -0.002447
      8.32804      0.05262      2.78341        -0.001427     -0.003403      0.001918
      0.07470      1.55404      2.60723         0.001381      0.004310     -0.002550
      5.80936      0.04268      7.58578         0.001070     -0.001266     -0.001379
      5.85732      3.01511      8.78236        -0.003714      0.000085     -0.001975
      8.50462      3.35583      4.43951         0.001808      0.001810      0.003431
      8.27918      3.02673      1.59258         0.002606      0.002123     -0.000065
      8.57211      1.54619      7.68727        -0.000426      0.003783      0.000521
      0.13009      3.35528      5.85557         0.000701     -0.002497     -0.001830
      0.08499      4.58824      2.66677        -0.001302     -0.003617      0.002185
      2.81800      6.09105      2.65227         0.000874      0.004194     -0.001949
      8.55284      4.57993      7.63114         0.001216     -0.001297     -0.001030
      8.60125      7.55276      8.82763        -0.003282      0.000624     -0.002083
      0.26303      7.89181      4.32236         0.001759      0.001462      0.001728
      0.03676      7.56189      1.47584         0.002646      0.001460      0.000659
      0.32918      6.08194      7.57036        -0.000203      0.004745      0.000822
      2.87481      7.89214      5.90035         0.001121     -0.001894     -0.002447
 -----------------------------------------------------------------------------------
    total drift:                               -0.044456      0.001953     -0.051034
```

The table follows the longest of each kind of bond that the unstrained crystal has, which are the contacts within 1.2 times an atom's nearest distance and under 1 Å longer than the sum of the covalent radii. Together, the steps are:

| strain (%) | stress (GPa) | energy (meV/atom) | volume (Å³/atom) | space group | longest Ga–Hf (Å) | longest Ga–Mo (Å) | longest Hf–Hf (Å) | longest Hf–Mo (Å) | longest Mo–Mo (Å) |
| --- | --- | --- | --- | --- | --- | --- | --- | --- | --- |
| 0.00 | -0.043 | 0.00 | 19.233 | P1 | 3.000 | 2.659 | 3.478 | 3.118 | 2.668 |
| 4.00 | 5.643 | 13.90 | 19.501 | P1 | 3.023 | 2.753 | 3.599 | 3.176 | 2.762 |

In the relaxed steps the other five stresses stay within 0.013 GPa of the unstrained cell's. The first step's rise in stress over its strain is 142.2 GPa, where the elastic tensor, calculated separately, gives 160.8 for a very small one. The work of a step is the mean of stress times volume at its two ends, times its logarithmic strain, summed over the components. Up to step 1 that comes to 13.4 meV per atom, against a rise in energy of 13.9.

The stress was at its highest in the last relaxed step, and the next step did not finish, so that stress, 5.64 GPa at a strain of 4.0%, is only a lower bound on this path's strength.

### The shear on (1 1 0) along [−1 1 0]

In Cartesian axes the plane's normal is (-0.97, 0.00, -0.23), and the side that it faces slides along (0.00, 1.00, 0.00). Each step adds a strain of 5.3% to the last cell.

Step 1:

```
point 1
DAV:  34    -0.199694021565E+04    0.25789E-05   -0.72805E-06 23655   0.948E-03
   1 F= -.19969402E+04 E0= -.19969402E+04  d E =0.000000E+00
  in kB      -3.05689    -8.63518    -2.21005    18.47216     6.06377    -0.38863
  largest force 324.6 meV/Å
point 2
DAV:  16    -0.199697504937E+04    0.18281E-05   -0.19362E-05 31500   0.115E-02
   1 F= -.19969750E+04 E0= -.19969750E+04  d E =0.000000E+00
  in kB      -2.23691     0.12041    -3.67375    24.70378     6.17304     0.15834
  largest force 279.1 meV/Å
point 3
DAV:  15    -0.199704624264E+04   -0.21486E-06   -0.10042E-05 26610   0.107E-02
   1 F= -.19970462E+04 E0= -.19970462E+04  d E =0.000000E+00
  in kB      -3.05535    -2.93182    -3.40996    21.87521     4.41954     0.42542
  largest force 51.1 meV/Å
point 4
DAV:  10    -0.199704832602E+04    0.13495E-05   -0.20379E-05 32025   0.158E-02
   1 F= -.19970483E+04 E0= -.19970483E+04  d E =0.000000E+00
  in kB      -3.03380    -3.10303    -3.21281    21.56637     4.99469    -0.07487
  largest force 15.0 meV/Å
point 5
DAV:  34    -0.199704832323E+04    0.16900E-05   -0.30567E-06 20940   0.596E-03
   1 F= -.19970483E+04 E0= -.19970483E+04  d E =0.000000E+00
  in kB      -3.08625    -3.15133    -3.22656    21.56425     4.99533    -0.07438
  largest force 15.0 meV/Å
point 6
DAV:  11    -0.199704786952E+04   -0.36498E-06   -0.63612E-06 23055   0.652E-03
   1 F= -.19970479E+04 E0= -.19970479E+04  d E =0.000000E+00
  in kB      -2.81643    -2.73420    -3.40178    21.98455     4.82044     0.05968
  largest force 22.1 meV/Å
point 7
DAV:  10    -0.199704850937E+04    0.24278E-05   -0.19728E-05 37110   0.147E-02
   1 F= -.19970485E+04 E0= -.19970485E+04  d E =0.000000E+00
  in kB      -2.89428    -2.97654    -3.25370    21.61763     4.94097     0.02512
  largest force 10.7 meV/Å
point 8
DAV:   9    -0.199704844466E+04    0.16657E-05   -0.10922E-05 34845   0.113E-02
   1 F= -.19970484E+04 E0= -.19970484E+04  d E =0.000000E+00
  in kB      -2.81683    -2.82239    -3.24377    21.76649     4.84316     0.07259
  largest force 13.1 meV/Å
point 9
DAV:   7    -0.199704855913E+04    0.12393E-05   -0.19619E-05 34650   0.152E-02
   1 F= -.19970486E+04 E0= -.19970486E+04  d E =0.000000E+00
  in kB      -2.91992    -2.97689    -3.31605    21.67801     4.88927     0.05204
  largest force 6.5 meV/Å
```

The last point's cell, positions and forces are:

```
  volume of cell :      999.81
      direct lattice vectors                 reciprocal lattice vectors
     0.016948847  9.145786627 -0.101506922     0.005388722  0.109360160  0.002719232
    -2.400905730 -0.137950933 10.305906593    -0.000017638  0.001077079  0.097042044
    10.607606853 -0.522882061  0.007731526     0.094259368  0.000069048  0.021959968

 POSITION                                       TOTAL-FORCE (eV/Angst)
 -----------------------------------------------------------------------------------
      4.10286      0.67490      5.10024         0.001482     -0.000350     -0.000430
      6.76324      5.11708      5.05142         0.001482     -0.000350     -0.000430
      9.40667      0.41346      5.10410         0.001482     -0.000350     -0.000430
      1.45944      5.37852      5.04755         0.001482     -0.000350     -0.000430
     -1.07044      0.60329     10.28367         0.001815     -0.001143      0.000403
      2.91781      2.70649     10.26544         0.001100     -0.001666      0.000845
      1.59215      0.46487     10.29506         0.001066     -0.001106      0.000651
      1.46925      0.96066      5.29685        -0.003690      0.004982      0.001811
      1.58994      5.04547     10.23485         0.001815     -0.001143      0.000403
      5.57819      7.14867     10.21662         0.001100     -0.001666      0.000845
      4.25253      4.90704     10.24624         0.001066     -0.001106      0.000651
      4.12963      5.40283      5.24803        -0.003690      0.004982      0.001811
      4.23337      0.34185     10.28754         0.001815     -0.001143      0.000403
     -2.38599      2.96794     10.26158         0.001100     -0.001666      0.000845
      6.89596      0.20343     10.29893         0.001066     -0.001106      0.000651
      6.77306      0.69921      5.30072        -0.003690      0.004982      0.001811
      6.89374      4.78403     10.23872         0.001815     -0.001143      0.000403
      0.27438      7.41011     10.21276         0.001100     -0.001666      0.000845
     -1.05128      5.16848     10.24237         0.001066     -0.001106      0.000651
     -1.17417      5.66427      5.24417        -0.003690      0.004982      0.001811
      2.62935     -0.10231      2.68505        -0.000047      0.000472     -0.000089
      5.34679      1.28985      2.67298        -0.000490     -0.000076     -0.000070
      0.22324      8.92257      7.45838        -0.000446     -0.000311     -0.000477
      0.28636      2.81097      8.74496        -0.000048     -0.000325     -0.000137
      2.75476      3.05301      4.24546         0.000584     -0.000077     -0.001082
      2.66346      2.93396      1.43069        -0.000443      0.000470     -0.000276
      2.95417      1.20067      7.68326        -0.000179     -0.000615     -0.000133
      5.31648      3.00289      5.89434        -0.000703     -0.000255     -0.001015
      5.28972      4.33987      2.63623        -0.000047      0.000472     -0.000089
      8.00716      5.73202      2.62416        -0.000490     -0.000076     -0.000070
      2.86666      4.21896      7.51107        -0.000446     -0.000311     -0.000477
      2.94673      7.25314      8.69614        -0.000048     -0.000325     -0.000137
      5.41514      7.49518      4.19664         0.000584     -0.000077     -0.001082
      5.32384      7.37613      1.38187        -0.000443      0.000470     -0.000276
      5.61455      5.64284      7.63444        -0.000179     -0.000615     -0.000133
      7.97686      7.44506      5.84552        -0.000703     -0.000255     -0.001015
      7.93315     -0.36375      2.68892        -0.000047      0.000472     -0.000089
      0.04298      1.55129      2.66911        -0.000490     -0.000076     -0.000070
      5.52704      8.66113      7.46225        -0.000446     -0.000311     -0.000477
      5.59016      2.54953      8.74883        -0.000048     -0.000325     -0.000137
      8.05857      2.79157      4.24932         0.000584     -0.000077     -0.001082
      7.96727      2.67252      1.43455        -0.000443      0.000470     -0.000276
      8.25798      0.93923      7.68712        -0.000179     -0.000615     -0.000133
      0.01268      3.26433      5.89048        -0.000703     -0.000255     -0.001015
     -0.01408      4.60131      2.63237        -0.000047      0.000472     -0.000089
      2.70336      5.99346      2.62029        -0.000490     -0.000076     -0.000070
      8.17047      3.95752      7.51493        -0.000446     -0.000311     -0.000477
      8.25054      6.99170      8.70000        -0.000048     -0.000325     -0.000137
      0.11134      7.75662      4.19277         0.000584     -0.000077     -0.001082
      0.02004      7.63758      1.37800        -0.000443      0.000470     -0.000276
      0.31074      5.90428      7.63057        -0.000179     -0.000615     -0.000133
      2.67305      7.70650      5.84166        -0.000703     -0.000255     -0.001015
 -----------------------------------------------------------------------------------
    total drift:                                0.054996     -0.004392      0.017288
```

Step 2:

```
point 1
DAV:  30    -0.199580280427E+04    0.10815E-05   -0.13570E-05 34350   0.105E-02
   1 F= -.19958028E+04 E0= -.19958028E+04  d E =0.000000E+00
  in kB      -2.35995    -1.82855    -3.83306    43.34979    12.18003    -0.31086
  largest force 269.4 meV/Å
point 2
DAV:  16    -0.199580868773E+04   -0.32329E-06   -0.12883E-05 33195   0.132E-02
   1 F= -.19958087E+04 E0= -.19958087E+04  d E =0.000000E+00
  in kB      -4.51735    -1.57066    -1.96455    49.47611    11.26914     0.26854
  largest force 348.3 meV/Å
point 3
DAV:  14    -0.199587855565E+04   -0.90453E-06   -0.40579E-06 24360   0.100E-02
   1 F= -.19958786E+04 E0= -.19958786E+04  d E =0.000000E+00
  in kB      -3.14859    -3.11888    -3.32871    46.40107    10.63754     0.56266
  largest force 34.1 meV/Å
point 4
DAV:   9    -0.199588002751E+04    0.72389E-06   -0.18172E-05 37770   0.143E-02
   1 F= -.19958800E+04 E0= -.19958800E+04  d E =0.000000E+00
  in kB      -2.96368    -2.78819    -3.24476    46.43095    10.95563     0.13885
  largest force 9.9 meV/Å
point 5
DAV:   9    -0.199588011096E+04    0.70827E-06   -0.26471E-06 22080   0.695E-03
   1 F= -.19958801E+04 E0= -.19958801E+04  d E =0.000000E+00
  in kB      -2.99623    -2.91732    -3.23316    46.46417    10.70074     0.18192
  largest force 4.6 meV/Å
```

The last point's cell, positions and forces are:

```
  volume of cell :     1002.66
      direct lattice vectors                 reciprocal lattice vectors
     0.023296251  9.149247730 -0.129274623     0.010958097  0.109332240  0.004355320
    -2.380620761 -0.172056687 10.308868367    -0.000193470  0.001370804  0.096982059
    10.625457670 -1.066407879  0.036270057     0.094046221  0.000067417  0.021719162

 POSITION                                       TOTAL-FORCE (eV/Angst)
 -----------------------------------------------------------------------------------
      4.10624      0.38671      5.07418        -0.000007      0.000213      0.000301
      6.77426      4.69473      5.01861        -0.000007      0.000213      0.000301
      9.41897     -0.14650      5.09231        -0.000007      0.000213      0.000301
      1.46153      5.22793      5.00047        -0.000007      0.000213      0.000301
     -1.03537      0.49842     10.28653        -0.003593      0.000871      0.001069
      2.95800      2.39579     10.27309        -0.004139      0.001231      0.001470
      1.62980      0.22149     10.30879        -0.002781      0.000958     -0.001378
      1.47738      0.82882      5.36551         0.004173      0.000122     -0.001637
      1.63264      4.80645     10.23096        -0.003593      0.000871      0.001069
      5.62601      6.70381     10.21752        -0.004139      0.001231      0.001470
      4.29781      4.52951     10.25322        -0.002781      0.000958     -0.001378
      4.14539      5.13684      5.30994         0.004173      0.000122     -0.001637
      4.27736     -0.03478     10.30466        -0.003593      0.000871      0.001069
     -2.35473      2.92900     10.25495        -0.004139      0.001231      0.001470
      6.94253     -0.31172     10.32692        -0.002781      0.000958     -0.001378
      6.79011      0.29561      5.38365         0.004173      0.000122     -0.001637
      6.94537      4.27324     10.24909        -0.003593      0.000871      0.001069
      0.31328      7.23702     10.19938        -0.004139      0.001231      0.001470
     -1.01492      5.06271     10.23508        -0.002781      0.000958     -0.001378
     -1.16734      5.67004      5.29181         0.004173      0.000122     -0.001637
      2.60704     -0.26508      2.68857         0.001255     -0.001138     -0.000479
      5.37963      0.97655      2.68152         0.001210     -0.000062      0.000007
      0.24761      8.78362      7.42455         0.001254     -0.000937     -0.001064
      0.33386      2.65807      8.74233        -0.000061     -0.000687      0.000470
      2.75550      2.85653      4.24556         0.003281     -0.001527      0.000617
      2.67055      2.77390      1.41767        -0.002133      0.001572     -0.000515
      3.02269      0.90876      7.71422        -0.000284      0.000070      0.000543
      5.30243      2.65956      5.89543         0.001823     -0.000686      0.000595
      5.27505      4.04294      2.63301         0.001255     -0.001138     -0.000479
      8.04764      5.28457      2.62595         0.001210     -0.000062      0.000007
      2.89233      3.94240      7.49826         0.001254     -0.000937     -0.001064
      3.00187      6.96609      8.68676        -0.000061     -0.000687      0.000470
      5.42351      7.16455      4.18999         0.003281     -0.001527      0.000617
      5.33856      7.08193      1.36210        -0.002133      0.001572     -0.000515
      5.69070      5.21678      7.65865        -0.000284      0.000070      0.000543
      7.97044      6.96758      5.83987         0.001823     -0.000686      0.000595
      7.91976     -0.79828      2.70671         0.001255     -0.001138     -0.000479
      0.06690      1.50975      2.66338         0.001210     -0.000062      0.000007
      5.56034      8.25042      7.44269         0.001254     -0.000937     -0.001064
      5.64659      2.12486      8.76046        -0.000061     -0.000687      0.000470
      8.06823      2.32333      4.26369         0.003281     -0.001527      0.000617
      7.98327      2.24070      1.43581        -0.002133      0.001572     -0.000515
      8.33542      0.37556      7.73236        -0.000284      0.000070      0.000543
     -0.01030      3.19276      5.87730         0.001823     -0.000686      0.000595
     -0.03768      4.57614      2.61487         0.001255     -0.001138     -0.000479
      2.73491      5.81777      2.60781         0.001210     -0.000062      0.000007
      8.20506      3.40919      7.51639         0.001254     -0.000937     -0.001064
      8.31460      6.43289      8.70489        -0.000061     -0.000687      0.000470
      0.11079      7.69776      4.17185         0.003281     -0.001527      0.000617
      0.02583      7.61513      1.34397        -0.002133      0.001572     -0.000515
      0.37797      5.74999      7.64052        -0.000284      0.000070      0.000543
      2.65771      7.50079      5.82173         0.001823     -0.000686      0.000595
 -----------------------------------------------------------------------------------
    total drift:                               -0.043204      0.008428     -0.022150
```

The table follows the longest of each kind of bond that the unstrained crystal has, which are the contacts within 1.2 times an atom's nearest distance and under 1 Å longer than the sum of the covalent radii. Together, the steps are:

| strain (%) | stress (GPa) | energy (meV/atom) | volume (Å³/atom) | space group | longest Ga–Hf (Å) | longest Ga–Mo (Å) | longest Hf–Hf (Å) | longest Hf–Mo (Å) | longest Mo–Mo (Å) |
| --- | --- | --- | --- | --- | --- | --- | --- | --- | --- |
| 0.00 | -0.005 | 0.00 | 19.233 | P1 | 3.000 | 2.659 | 3.478 | 3.118 | 2.668 |
| 5.32 | 2.222 | 5.93 | 19.227 | P1 | 3.065 | 2.678 | 3.559 | 3.143 | 2.706 |
| 10.66 | 4.768 | 28.40 | 19.282 | P1 | 3.153 | 2.703 | 3.663 | 3.177 | 2.766 |

In the relaxed steps the other five stresses stay within 0.013 GPa of the unstrained cell's. The first step's rise in stress over its strain is 41.9 GPa, where the elastic tensor, calculated separately, gives 23.6 for a very small one. The work of a step is the mean of stress times volume at its two ends, times its logarithmic strain, summed over the components. Up to step 2 that comes to 29.4 meV per atom, against a rise in energy of 28.4.

The stress was at its highest in the last relaxed step, and the next step did not finish, so that stress, 4.77 GPa at a strain of 10.7%, is only a lower bound on this path's strength.

### All the loads

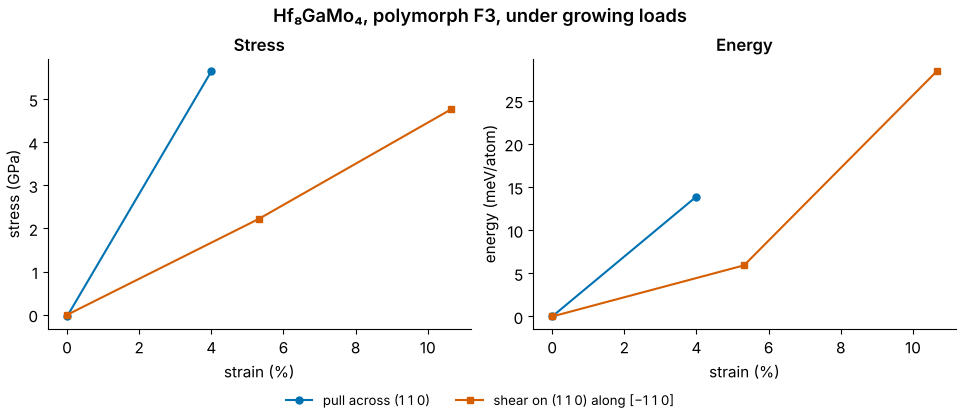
The stress (left) and the energy (right) of polymorph F3 along each load, with the other strains and the atoms relaxed at every step. A curve that ends without a peak gives only a lower bound on its strength.

These strengths are for a perfect crystal at 0 K, with its symmetry kept, and along these loads alone. The weakest direction may be another, and vibrations and flaws would lower them all. Their ranges come from the steps' size alone, and leave out the k-mesh and the functional's error.
